# Thermal expansion and heat capacity: Be6Si2SeCl24, polymorph F2

The nominal charges in Be6Si2SeCl24 are Be +2, Si +4, Se +4 and Cl -1.

The phonons here are calculated in the learned interatomic potential that was used for the structure search.

A harmonic crystal doesn't expand. A real one does because its frequencies change with strain, so that straining it can lower the phonons' free energy at the cost of some elastic energy. Two routes are taken. The first expands to first order about the static structure, which gives every direction. The second finds the least of the free energy over several volumes, which also gives the bulk modulus against temperature, but it keeps the static shape of the cell at each volume. Neither includes the change of frequency that the phonons' own amplitudes bring.

Polymorph F2's values are those of ordering F2-1 (P1, 33 atoms) alone. It stands for 100% of the weight at 300 K, which is its own and that of any other orderings that weren't calculated and are assigned to it. It is periodic, so disorder among the sites isn't included.

## Polymorph F2

The ordering (P1, 33 atoms) was taken from DFT and relaxed again in the learned potential, since phonons need a structure at rest in the forces that are used. Its volume went from 24.179 to 24.206 Å³ per atom, a change of 0.1%, and the furthest that an atom moved within the cell was 0.081 Å. The conventional cell is then a = 6.111, b = 9.616 and c = 14.167 Å, with α = 77.0°, β = 87.7° and γ = 79.9°.

The force constants come from moving each of the 33 atoms of the primitive cell by ±0.02 Å along three axes, in a supercell of 1782 atoms. On a mesh of 12×8×6 wave vectors, which avoids Γ, the frequencies reach 21.68 THz and average 7.80 THz. The lowest is 0.11 THz, so none is imaginary.

The mesh's modes are spread as follows, per atom of the crystal. Each mode is divided among the elements by their shares of its kinetic energy.

| Frequency (THz) | All | Be | Si | Cl | Se |
| --- | --- | --- | --- | --- | --- |
| 0.00 to 0.72 | 0.0249 | 0.0011 | 0.0013 | 0.0203 | 0.0023 |
| 0.72 to 1.45 | 0.2695 | 0.0085 | 0.0125 | 0.2320 | 0.0165 |
| 1.45 to 2.17 | 0.4615 | 0.0105 | 0.0161 | 0.4200 | 0.0149 |
| 2.17 to 2.89 | 0.0875 | 0.0018 | 0.0012 | 0.0828 | 0.0018 |
| 2.89 to 3.61 | 0.1375 | 0.0101 | 0.0001 | 0.1257 | 0.0016 |
| 3.61 to 4.34 | 0.1781 | 0.0085 | 0.0001 | 0.1625 | 0.0070 |
| 4.34 to 5.06 | 0.2180 | 0.0061 | 0.0001 | 0.2115 | 0.0002 |
| 5.06 to 5.78 | 0.1107 | 0.0063 | 0.0001 | 0.0959 | 0.0084 |
| 5.78 to 6.50 | 0.1738 | 0.0087 | 0.0002 | 0.1606 | 0.0043 |
| 6.50 to 7.23 | 0.2014 | 0.0011 | 0.0301 | 0.1700 | 0.0002 |
| 7.23 to 7.95 | 0.0208 | 0.0008 | 0.0000 | 0.0200 | 0.0000 |
| 7.95 to 8.67 | 0.0665 | 0.0006 | 0.0000 | 0.0595 | 0.0064 |
| 8.67 to 9.39 | 0.0598 | 0.0013 | 0.0000 | 0.0504 | 0.0081 |
| 9.39 to 10.12 | 0.0914 | 0.0010 | 0.0000 | 0.0904 | 0.0000 |
| 10.12 to 10.84 | 0.0500 | 0.0001 | 0.0000 | 0.0499 | 0.0000 |
| 11.56 to 12.28 | 0.0303 | 0.0001 | 0.0000 | 0.0195 | 0.0107 |
| 12.28 to 13.01 | 0.1212 | 0.0264 | 0.0000 | 0.0865 | 0.0083 |
| 13.01 to 13.73 | 0.1515 | 0.1332 | 0.0000 | 0.0183 | 0.0000 |
| 14.45 to 15.17 | 0.0011 | 0.0009 | 0.0000 | 0.0001 | 0.0000 |
| 15.17 to 15.90 | 0.0215 | 0.0189 | 0.0001 | 0.0025 | 0.0000 |
| 15.90 to 16.62 | 0.0124 | 0.0107 | 0.0002 | 0.0015 | 0.0000 |
| 16.62 to 17.34 | 0.0147 | 0.0122 | 0.0006 | 0.0019 | 0.0000 |
| 17.34 to 18.07 | 0.0744 | 0.0389 | 0.0188 | 0.0166 | 0.0000 |
| 18.07 to 18.79 | 0.1899 | 0.0783 | 0.0641 | 0.0475 | 0.0001 |
| 18.79 to 19.51 | 0.1210 | 0.0609 | 0.0335 | 0.0266 | 0.0001 |
| 19.51 to 20.23 | 0.0334 | 0.0265 | 0.0026 | 0.0043 | 0.0000 |
| 20.23 to 20.96 | 0.0275 | 0.0253 | 0.0001 | 0.0020 | 0.0000 |
| 20.96 to 21.68 | 0.0497 | 0.0466 | 0.0001 | 0.0030 | 0.0000 |

### Heat capacity and entropy

With x = hν/kT, a mode adds k·x²eˣ/(eˣ − 1)² to the heat capacity, k[x/(eˣ − 1) − ln(1 − e⁻ˣ)] to the entropy, and hν/2 + kT ln(1 − e⁻ˣ) to the free energy. These are averaged over the mesh, and given per atom. The mean square frequency is 99.72 THz², which corresponds to a Debye temperature of (h/k)·√(5⟨ν²⟩/3) = 619 K.

| T (K) | Free energy (meV) | Energy (meV) | Entropy (k) | Cv (k) | Cv (J/(g K)) |
| --- | --- | --- | --- | --- | --- |
| 0 | 48.41 | 48.41 | 0.0000 | 0.0000 | 0.0000 |
| 30 | 48.16 | 48.94 | 0.3010 | 0.5399 | 0.1424 |
| 40 | 47.83 | 49.49 | 0.4838 | 0.7357 | 0.1941 |
| 50 | 47.33 | 50.20 | 0.6668 | 0.9078 | 0.2395 |
| 75 | 45.42 | 52.56 | 1.1052 | 1.2619 | 0.3329 |
| 100 | 42.60 | 55.58 | 1.5068 | 1.5309 | 0.4039 |
| 125 | 38.95 | 59.12 | 1.8721 | 1.7441 | 0.4601 |
| 150 | 34.55 | 63.07 | 2.2061 | 1.9199 | 0.5065 |
| 200 | 23.74 | 71.96 | 2.7980 | 2.1929 | 0.5785 |
| 250 | 10.56 | 81.85 | 3.3095 | 2.3878 | 0.6299 |
| 300 | −4.69 | 92.46 | 3.7578 | 2.5267 | 0.6666 |
| 350 | −21.75 | 103.57 | 4.1553 | 2.6267 | 0.6930 |
| 400 | −40.44 | 115.05 | 4.5110 | 2.6999 | 0.7123 |
| 450 | −60.58 | 126.81 | 4.8323 | 2.7544 | 0.7267 |
| 500 | −82.04 | 138.77 | 5.1248 | 2.7959 | 0.7376 |
| 600 | −128.48 | 163.13 | 5.6400 | 2.8533 | 0.7527 |
| 700 | −179.03 | 187.89 | 6.0828 | 2.8898 | 0.7624 |
| 800 | −233.16 | 212.90 | 6.4704 | 2.9145 | 0.7689 |
| 900 | −290.43 | 238.10 | 6.8147 | 2.9317 | 0.7735 |
| 1000 | −350.51 | 263.42 | 7.1243 | 2.9443 | 0.7768 |

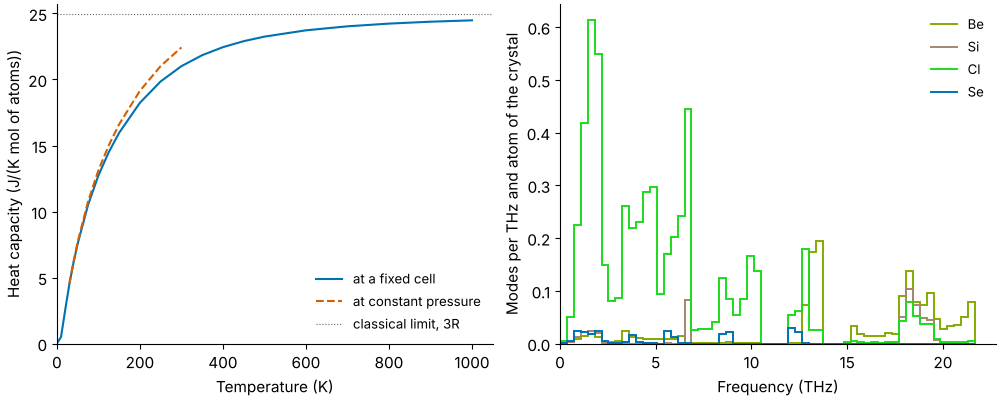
The lattice's heat capacity in F2 (left), and the density of the phonons from which it comes, divided among the elements by their shares of each mode's kinetic energy (right). The curve at constant pressure ends before the strain from warming passes 1.7% in the mean or 3% in one direction.

### Stiffness

The cell was strained by ±0.6% in each of the six Voigt directions, with shears as engineering strains, and its atoms were relaxed each time. x, y and z are the Cartesian axes in which the conventional cell's unit vectors are a = (1.000, 0.000, 0.000), b = (0.175, 0.985, 0.000), c = (0.040, 0.220, 0.975). Stresses are in GPa, and positive in tension.

| Strain | xx | yy | zz | yz | xz | xy | Energy (meV/atom) | Largest shift (Å) |
| --- | --- | --- | --- | --- | --- | --- | --- | --- |
| +xx | 0.099 | 0.031 | 0.056 | 0.013 | 0.014 | 0.000 | 0.048 | 0.016 |
| −xx | −0.110 | −0.033 | −0.059 | −0.014 | −0.014 | 0.001 | 0.051 | 0.015 |
| +yy | 0.031 | 0.086 | 0.028 | −0.004 | 0.000 | 0.008 | 0.041 | 0.019 |
| −yy | −0.033 | −0.094 | −0.030 | 0.004 | 0.001 | −0.009 | 0.044 | 0.018 |
| +zz | 0.056 | 0.028 | 0.207 | 0.023 | 0.052 | 0.013 | 0.096 | 0.020 |
| −zz | −0.059 | −0.030 | −0.215 | −0.022 | −0.051 | −0.013 | 0.099 | 0.020 |
| +yz | 0.013 | −0.005 | 0.022 | 0.033 | 0.014 | 0.001 | 0.017 | 0.009 |
| −yz | −0.014 | 0.003 | −0.023 | −0.033 | −0.014 | −0.001 | 0.017 | 0.009 |
| +xz | 0.013 | −0.001 | 0.051 | 0.014 | 0.056 | 0.014 | 0.027 | 0.008 |
| −xz | −0.015 | 0.000 | −0.052 | −0.014 | −0.056 | −0.013 | 0.027 | 0.008 |
| +xy | −0.001 | 0.007 | 0.013 | 0.001 | 0.013 | 0.033 | 0.017 | 0.011 |
| −xy | 0.000 | −0.009 | −0.014 | −0.001 | −0.014 | −0.033 | 0.017 | 0.011 |

Each column of the stiffness is the difference between two such stresses over 0.012. So C₁₁ = (0.099 − (−0.110))/0.012 = 17.4 GPa. Making the matrix symmetric and giving it the relaxed structure's symmetry changes no entry by more than 0.1 GPa.

| C (GPa) | xx | yy | zz | yz | xz | xy |
| --- | --- | --- | --- | --- | --- | --- |
| xx | 17.4 | 5.3 | 9.6 | 2.3 | 2.3 | −0.1 |
| yy | 5.3 | 15.0 | 4.9 | −0.7 | −0.1 | 1.4 |
| zz | 9.6 | 4.9 | 35.2 | 3.8 | 8.6 | 2.2 |
| yz | 2.3 | −0.7 | 3.8 | 5.5 | 2.3 | 0.2 |
| xz | 2.3 | −0.1 | 8.6 | 2.3 | 9.3 | 2.3 |
| xy | −0.1 | 1.4 | 2.2 | 0.2 | 2.3 | 5.5 |

Its least eigenvalue is 3.8 GPa, so it resists every strain. Its inverse is the compliance S, and one over the sum of S's upper left nine entries is the static bulk modulus under even pressure, 9.7 GPa.

### Grüneisen parameters

The force constants were calculated again in each of the twelve strained cells. A mode with eigenvector e and angular frequency ω then has γᵢ = −⟨e|∂D/∂εᵢ|e⟩/(2ω²) = −∂ln ω/∂εᵢ, where D is the dynamical matrix, and its volume parameter is the mean of γ along x, y and z. The optical modes at Γ are these. Modes within 0.005 THz share their mean. No separate long-range electric term is added to the phonons, so the splitting of longitudinal from transverse optical modes is missing at Γ and rough near it.

| Mode | THz | Mostly | γ xx | γ yy | γ zz | γ volume |
| --- | --- | --- | --- | --- | --- | --- |
| 4 | 0.90 | Cl 89% | 3.33 | 4.64 | 0.41 | 2.80 |
| 5 | 0.92 | Cl 85% | 2.24 | 5.35 | 1.31 | 2.96 |
| 6 | 1.00 | Cl 81% | 2.22 | 2.76 | 4.13 | 3.04 |
| 7 | 1.11 | Cl 85% | 2.79 | 4.15 | 2.42 | 3.12 |
| 8 | 1.14 | Cl 87% | 3.22 | 1.97 | 3.13 | 2.78 |
| 9 | 1.21 | Cl 85% | 4.04 | 3.69 | 1.94 | 3.22 |
| 10 | 1.39 | Cl 95% | 3.62 | 4.28 | 2.43 | 3.44 |
| 11 | 1.46 | Cl 93% | 1.71 | 3.27 | 2.75 | 2.58 |
| 12 | 1.50 | Cl 94% | 4.64 | 3.36 | 3.29 | 3.76 |
| 13 | 1.56 | Cl 90% | 2.49 | 2.54 | 3.33 | 2.78 |
| 14 | 1.58 | Cl 95% | 1.33 | 4.97 | 2.22 | 2.84 |
| 15 | 1.61 | Cl 94% | 2.94 | 2.81 | 4.09 | 3.28 |
| 16 | 1.69 | Cl 92% | 1.91 | 4.71 | 2.88 | 3.17 |
| 17 | 1.74 | Cl 89% | 4.06 | 2.34 | 2.42 | 2.94 |
| 18 | 1.83 | Cl 94% | 2.57 | 4.01 | 3.12 | 3.23 |
| 19 | 1.86 | Cl 91% | 2.47 | 3.18 | 4.12 | 3.26 |
| 20 | 1.90 | Cl 86% | 2.58 | 1.87 | 4.26 | 2.90 |
| 21 | 1.92 | Cl 90% | 2.48 | 4.53 | 2.08 | 3.03 |
| 22 | 1.98 | Cl 90% | 2.12 | 4.98 | 2.33 | 3.15 |
| 23 | 2.06 | Cl 92% | 3.56 | 2.11 | 3.52 | 3.06 |
| 24 | 2.10 | Cl 88% | 2.94 | 4.13 | 1.90 | 2.99 |
| 25 | 2.11 | Cl 87% | 1.92 | 4.25 | 2.99 | 3.05 |
| 26 | 2.31 | Cl 97% | 3.78 | 1.88 | 3.44 | 3.03 |
| 27 | 2.68 | Cl 99% | 1.62 | 2.33 | 1.54 | 1.83 |
| 28 | 2.70 | Cl 99% | 1.62 | 2.40 | 1.59 | 1.87 |
| 29 | 3.25 | Cl 93% | 0.99 | 0.45 | 0.74 | 0.73 |
| 30 | 3.58 | Cl 89% | 0.62 | 0.40 | 0.54 | 0.52 |
| 31 | 3.60 | Cl 88% | 0.51 | 0.47 | 0.46 | 0.48 |
| 32 | 3.63 | Cl 87% | 0.29 | 0.80 | 0.44 | 0.51 |
| 33 | 3.64 | Cl 87% | 0.54 | 0.74 | 0.40 | 0.56 |
| 34 | 3.80 | Cl 95% | 0.82 | 0.44 | 1.24 | 0.84 |
| 35 | 3.82 | Cl 91% | 0.28 | 0.24 | 0.69 | 0.40 |
| 36 | 3.86 | Cl 94% | 0.97 | 0.63 | 1.20 | 0.93 |
| 37 | 3.89 | Cl 94% | 0.78 | 0.70 | 1.18 | 0.88 |
| 38 | 3.96 | Cl 80% | 0.66 | 0.48 | 0.65 | 0.60 |
| 39 | 4.25 | Cl 99% | 0.79 | 0.78 | 1.68 | 1.08 |
| 40 | 4.53 | Cl 100% | 0.40 | 0.32 | 0.35 | 0.35 |
| 41 | 4.67 | Cl 100% | 0.42 | 0.62 | 0.51 | 0.52 |
| 42 | 4.70 | Cl 100% | 0.48 | 0.53 | 0.56 | 0.52 |
| 43 | 4.78 | Cl 100% | 0.49 | 0.48 | 0.71 | 0.56 |
| 44 | 5.03 | Cl 100% | 0.26 | −0.02 | 0.16 | 0.13 |
| 45 | 5.06 | Cl 96% | 0.25 | 0.53 | 0.82 | 0.53 |
| 46 | 5.20 | Cl 96% | 0.90 | 0.41 | 0.82 | 0.71 |
| 47 | 5.25 | Cl 87% | 0.16 | 0.01 | 0.08 | 0.08 |
| 48 | 5.31 | Cl 87% | 0.13 | 0.16 | 0.05 | 0.11 |
| 49 | 5.63 | Cl 71% | 0.14 | 0.09 | 0.10 | 0.11 |
| 50 | 5.89 | Cl 86% | 0.31 | −0.12 | 0.07 | 0.09 |
| 51 | 6.27 | Cl 94% | 0.18 | 0.17 | 0.54 | 0.30 |
| 52 | 6.28 | Cl 94% | 0.24 | 0.15 | 0.57 | 0.32 |
| 53 | 6.31 | Cl 94% | 0.25 | 0.16 | 0.53 | 0.31 |
| 54 | 6.32 | Cl 94% | 0.27 | 0.17 | 0.53 | 0.32 |
| 55 | 6.52 | Cl 82% | 0.03 | 0.10 | 0.06 | 0.06 |
| 56 | 6.56 | Cl 83% | 0.05 | 0.14 | 0.12 | 0.10 |
| 57 | 6.61 | Cl 83% | 0.17 | 0.06 | 0.12 | 0.12 |
| 58 | 6.66 | Cl 85% | 0.12 | 0.11 | 0.16 | 0.13 |
| 59 | 6.70 | Cl 87% | 0.26 | 0.08 | 0.15 | 0.16 |
| 60 | 6.72 | Cl 91% | 0.18 | 0.15 | 0.29 | 0.21 |
| 61 | 6.72 | Cl 93% | 0.18 | 0.15 | 0.29 | 0.21 |
| 62 | 6.78 | Cl 84% | 0.35 | 0.09 | 0.21 | 0.22 |
| 63 | 8.30 | Cl 57% | 0.08 | 0.02 | 0.07 | 0.06 |
| 64 | 8.41 | Cl 96% | 0.28 | 0.26 | 0.23 | 0.26 |
| 65 | 8.50 | Cl 100% | 0.21 | 0.13 | 0.60 | 0.31 |
| 66 | 8.72 | Cl 94% | 0.10 | 0.10 | −0.01 | 0.06 |
| 67 | 9.61 | Cl 99% | 0.18 | 0.12 | 0.30 | 0.20 |
| 68 | 9.65 | Cl 98% | 0.20 | 0.12 | 0.30 | 0.21 |
| 69 | 10.07 | Cl 100% | 0.20 | 0.15 | 0.29 | 0.21 |
| 70 | 10.09 | Cl 99% | 0.21 | 0.14 | 0.29 | 0.21 |
| 71 | 10.22 | Cl 100% | 0.22 | 0.14 | 0.31 | 0.22 |
| 72 | 12.19 | Cl 65% | 0.07 | 0.01 | 0.02 | 0.03 |
| 73 | 12.58 | Cl 72% | 0.05 | −0.02 | 0.12 | 0.05 |
| 74 | 12.75 | Cl 100% | 0.12 | 0.06 | 0.09 | 0.09 |
| 75 | 12.77 | Cl 100% | 0.13 | 0.06 | 0.07 | 0.08 |
| 76 | 12.89 | Be 87% | 0.32 | 0.16 | 0.96 | 0.48 |
| 77 | 13.04 | Be 87% | 0.36 | 0.16 | 0.89 | 0.47 |
| 78 | 13.40 | Be 88% | 0.31 | 0.21 | 0.91 | 0.48 |
| 79 | 13.42 | Be 88% | 0.38 | 0.15 | 0.92 | 0.49 |
| 80 | 13.46 | Be 88% | 0.38 | 0.12 | 0.91 | 0.47 |
| 81 | 13.55 | Be 88% | 0.32 | 0.22 | 0.89 | 0.48 |
| 82 | 15.19 | Be 89% | 0.27 | 0.16 | 0.61 | 0.34 |
| 83 | 17.75 | Be 74% | 0.16 | 0.05 | 0.46 | 0.22 |
| 84 | 17.78 | Be 47% | 0.08 | 0.02 | 0.31 | 0.14 |
| 85 | 17.97 | Be 46% | 0.09 | 0.05 | 0.30 | 0.15 |
| 86 | 18.04 | Be 59% | 0.12 | 0.00 | 0.49 | 0.20 |
| 87 | 18.12 | Be 47% | 0.07 | 0.02 | 0.39 | 0.16 |
| 88 | 18.15 | Be 40% | 0.09 | 0.02 | 0.33 | 0.15 |
| 89 | 18.30 | Be 73% | 0.09 | 0.12 | 0.57 | 0.26 |
| 90 | 18.36 | Si 49% | 0.09 | 0.03 | 0.16 | 0.09 |
| 91 | 18.43 | Be 42% | 0.10 | 0.05 | 0.31 | 0.15 |
| 92 | 18.58 | Si 54% | 0.05 | 0.08 | 0.14 | 0.09 |
| 93 | 18.80 | Be 55% | 0.18 | 0.06 | 0.37 | 0.20 |
| 94 | 19.06 | Be 69% | 0.18 | 0.08 | 0.41 | 0.22 |
| 95 | 19.27 | Be 49% | 0.17 | 0.04 | 0.39 | 0.20 |
| 96 | 19.38 | Be 49% | 0.17 | 0.11 | 0.28 | 0.19 |
| 97 | 20.56 | Be 93% | 0.20 | 0.09 | 0.64 | 0.31 |
| 98 | 20.59 | Be 93% | 0.21 | 0.09 | 0.66 | 0.32 |
| 99 | 21.43 | Be 94% | 0.19 | 0.08 | 0.75 | 0.34 |

Over the whole mesh, with the branches numbered by frequency at each wave vector:

| Branch | Range (THz) | Mean γ | Its standard deviation | Heat capacity at 300 K (k) | Mostly |
| --- | --- | --- | --- | --- | --- |
| 1 | 0.11 to 0.99 | 3.41 | 0.60 | 0.999 | Cl 81% |
| 2 | 0.20 to 1.05 | 3.34 | 0.38 | 0.998 | Cl 83% |
| 3 | 0.28 to 1.16 | 3.21 | 0.35 | 0.998 | Cl 84% |
| 4 | 0.70 to 1.23 | 3.14 | 0.30 | 0.998 | Cl 84% |
| 5 | 0.86 to 1.28 | 3.15 | 0.27 | 0.997 | Cl 85% |
| 6 | 0.99 to 1.32 | 3.05 | 0.25 | 0.997 | Cl 86% |
| 7 | 1.09 to 1.38 | 3.04 | 0.23 | 0.997 | Cl 88% |
| 8 | 1.14 to 1.44 | 3.05 | 0.21 | 0.996 | Cl 88% |
| 9 | 1.21 to 1.50 | 3.02 | 0.21 | 0.996 | Cl 89% |
| 10 | 1.30 to 1.54 | 3.00 | 0.20 | 0.996 | Cl 89% |
| 11 | 1.35 to 1.57 | 3.01 | 0.19 | 0.995 | Cl 91% |
| 12 | 1.40 to 1.60 | 3.03 | 0.23 | 0.995 | Cl 91% |
| 13 | 1.43 to 1.65 | 3.03 | 0.22 | 0.995 | Cl 91% |
| 14 | 1.51 to 1.69 | 3.01 | 0.17 | 0.994 | Cl 92% |
| 15 | 1.60 to 1.73 | 2.99 | 0.23 | 0.994 | Cl 92% |
| 16 | 1.64 to 1.77 | 2.97 | 0.19 | 0.994 | Cl 91% |
| 17 | 1.67 to 1.82 | 2.94 | 0.16 | 0.994 | Cl 91% |
| 18 | 1.73 to 1.86 | 3.01 | 0.15 | 0.993 | Cl 91% |
| 19 | 1.79 to 1.91 | 2.97 | 0.19 | 0.993 | Cl 91% |
| 20 | 1.82 to 1.96 | 3.05 | 0.15 | 0.992 | Cl 91% |
| 21 | 1.85 to 2.01 | 3.04 | 0.17 | 0.992 | Cl 91% |
| 22 | 1.92 to 2.05 | 3.00 | 0.20 | 0.992 | Cl 91% |
| 23 | 1.98 to 2.09 | 2.96 | 0.17 | 0.991 | Cl 90% |
| 24 | 2.02 to 2.15 | 2.90 | 0.36 | 0.991 | Cl 90% |
| 25 | 2.07 to 2.18 | 2.93 | 0.14 | 0.990 | Cl 91% |
| 26 | 2.21 to 2.35 | 2.76 | 0.19 | 0.989 | Cl 94% |
| 27 | 2.27 to 2.65 | 2.22 | 0.29 | 0.987 | Cl 96% |
| 28 | 2.33 to 2.96 | 1.37 | 0.48 | 0.984 | Cl 94% |
| 29 | 3.02 to 3.37 | 0.92 | 0.29 | 0.979 | Cl 94% |
| 30 | 3.19 to 3.58 | 0.68 | 0.15 | 0.977 | Cl 90% |
| 31 | 3.27 to 3.61 | 0.70 | 0.20 | 0.976 | Cl 88% |
| 32 | 3.31 to 3.68 | 0.71 | 0.18 | 0.975 | Cl 89% |
| 33 | 3.39 to 3.74 | 1.10 | 0.33 | 0.973 | Cl 95% |
| 34 | 3.69 to 3.97 | 0.50 | 0.13 | 0.969 | Cl 85% |
| 35 | 3.78 to 4.13 | 0.77 | 0.27 | 0.968 | Cl 93% |
| 36 | 3.85 to 4.18 | 0.78 | 0.23 | 0.966 | Cl 91% |
| 37 | 3.93 to 4.29 | 0.73 | 0.24 | 0.965 | Cl 90% |
| 38 | 3.96 to 4.37 | 0.79 | 0.26 | 0.963 | Cl 94% |
| 39 | 4.22 to 4.56 | 0.55 | 0.31 | 0.959 | Cl 96% |
| 40 | 4.42 to 4.67 | 0.40 | 0.04 | 0.957 | Cl 96% |
| 41 | 4.53 to 4.70 | 0.45 | 0.05 | 0.955 | Cl 98% |
| 42 | 4.66 to 4.72 | 0.49 | 0.04 | 0.954 | Cl 99% |
| 43 | 4.69 to 4.78 | 0.53 | 0.05 | 0.953 | Cl 98% |
| 44 | 4.76 to 5.04 | 0.45 | 0.10 | 0.951 | Cl 96% |
| 45 | 4.78 to 5.08 | 0.36 | 0.13 | 0.949 | Cl 95% |
| 46 | 5.03 to 5.29 | 0.26 | 0.12 | 0.946 | Cl 97% |
| 47 | 5.19 to 5.64 | 0.19 | 0.06 | 0.939 | Cl 88% |
| 48 | 5.25 to 5.71 | 0.21 | 0.08 | 0.937 | Cl 87% |
| 49 | 5.63 to 5.80 | 0.17 | 0.08 | 0.934 | Cl 80% |
| 50 | 5.72 to 5.89 | 0.14 | 0.10 | 0.931 | Cl 88% |
| 51 | 5.82 to 6.26 | 0.22 | 0.08 | 0.926 | Cl 92% |
| 52 | 5.85 to 6.29 | 0.29 | 0.03 | 0.925 | Cl 93% |
| 53 | 5.90 to 6.36 | 0.30 | 0.04 | 0.923 | Cl 93% |
| 54 | 6.31 to 6.44 | 0.31 | 0.01 | 0.917 | Cl 94% |
| 55 | 6.38 to 6.57 | 0.26 | 0.09 | 0.916 | Cl 92% |
| 56 | 6.53 to 6.60 | 0.08 | 0.02 | 0.913 | Cl 83% |
| 57 | 6.56 to 6.63 | 0.12 | 0.02 | 0.912 | Cl 84% |
| 58 | 6.61 to 6.65 | 0.12 | 0.01 | 0.911 | Cl 84% |
| 59 | 6.63 to 6.68 | 0.13 | 0.03 | 0.911 | Cl 84% |
| 60 | 6.68 to 6.72 | 0.11 | 0.03 | 0.910 | Cl 83% |
| 61 | 6.75 to 6.79 | 0.17 | 0.03 | 0.908 | Cl 84% |
| 62 | 6.80 to 7.74 | 0.21 | 0.02 | 0.894 | Cl 95% |
| 63 | 7.85 to 8.42 | 0.21 | 0.03 | 0.868 | Cl 95% |
| 64 | 8.36 to 8.52 | 0.23 | 0.05 | 0.862 | Cl 93% |
| 65 | 8.42 to 8.92 | 0.13 | 0.04 | 0.853 | Cl 68% |
| 66 | 8.73 to 9.19 | 0.15 | 0.02 | 0.845 | Cl 89% |
| 67 | 9.26 to 9.60 | 0.19 | 0.01 | 0.830 | Cl 98% |
| 68 | 9.66 to 9.89 | 0.20 | 0.01 | 0.819 | Cl 99% |
| 69 | 9.92 to 10.07 | 0.21 | 0.00 | 0.812 | Cl 99% |
| 70 | 10.08 to 10.18 | 0.21 | 0.00 | 0.807 | Cl 100% |
| 71 | 10.17 to 10.23 | 0.21 | 0.01 | 0.805 | Cl 100% |
| 72 | 12.18 to 12.27 | 0.04 | 0.00 | 0.735 | Cl 65% |
| 73 | 12.58 to 12.61 | 0.04 | 0.00 | 0.721 | Cl 73% |
| 74 | 12.74 to 12.75 | 0.09 | 0.00 | 0.715 | Cl 100% |
| 75 | 12.76 to 12.77 | 0.08 | 0.00 | 0.715 | Cl 100% |
| 76 | 12.87 to 12.93 | 0.48 | 0.00 | 0.710 | Be 87% |
| 77 | 13.03 to 13.12 | 0.46 | 0.00 | 0.703 | Be 87% |
| 78 | 13.22 to 13.40 | 0.47 | 0.01 | 0.694 | Be 88% |
| 79 | 13.30 to 13.43 | 0.48 | 0.00 | 0.693 | Be 88% |
| 80 | 13.46 to 13.59 | 0.48 | 0.00 | 0.686 | Be 89% |
| 81 | 13.55 to 13.63 | 0.48 | 0.00 | 0.684 | Be 88% |
| 82 | 15.01 to 16.90 | 0.31 | 0.03 | 0.608 | Be 87% |
| 83 | 16.17 to 17.78 | 0.24 | 0.04 | 0.555 | Be 80% |
| 84 | 17.79 to 17.96 | 0.19 | 0.04 | 0.527 | Be 62% |
| 85 | 17.89 to 18.06 | 0.11 | 0.05 | 0.523 | Si 38% |
| 86 | 18.03 to 18.19 | 0.19 | 0.02 | 0.519 | Be 55% |
| 87 | 18.12 to 18.32 | 0.15 | 0.02 | 0.515 | Be 41% |
| 88 | 18.17 to 18.39 | 0.15 | 0.04 | 0.512 | Be 40% |
| 89 | 18.29 to 18.53 | 0.14 | 0.03 | 0.509 | Si 38% |
| 90 | 18.37 to 18.62 | 0.15 | 0.03 | 0.506 | Be 39% |
| 91 | 18.47 to 18.79 | 0.15 | 0.04 | 0.501 | Si 39% |
| 92 | 18.58 to 18.97 | 0.17 | 0.04 | 0.494 | Be 43% |
| 93 | 18.79 to 19.24 | 0.20 | 0.03 | 0.487 | Be 49% |
| 94 | 19.00 to 19.35 | 0.20 | 0.04 | 0.482 | Be 50% |
| 95 | 19.20 to 19.57 | 0.21 | 0.04 | 0.476 | Be 54% |
| 96 | 19.33 to 19.78 | 0.25 | 0.03 | 0.469 | Be 70% |
| 97 | 19.77 to 20.75 | 0.29 | 0.02 | 0.446 | Be 90% |
| 98 | 20.60 to 21.38 | 0.32 | 0.01 | 0.420 | Be 93% |
| 99 | 21.24 to 21.68 | 0.34 | 0.00 | 0.406 | Be 94% |

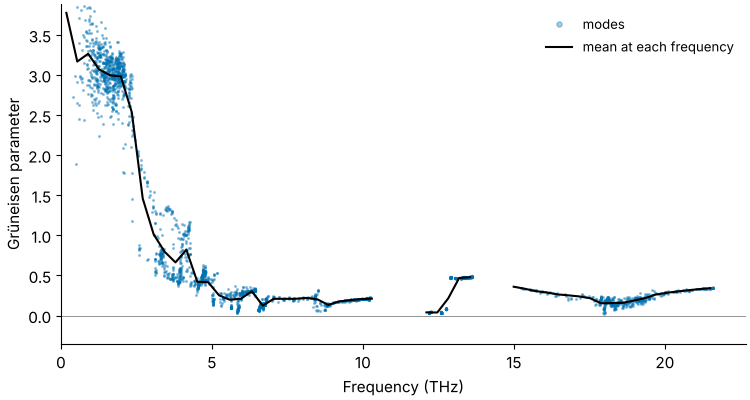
The volume Grüneisen parameters of 2,500 modes of F2 picked at random from the mesh, of which 4 lie outside the plot. A positive one softens as the crystal swells. Modes with a negative one hold 0.0% of the heat capacity at 300 K.

### Expansion to first order

Warming at a fixed cell builds up a thermal pressure, positive in compression, whose slope with temperature is Σ c·γᵢ/V over the modes, where c is a mode's heat capacity. Letting the cell yield turns that into α = S·Σ c·γ/V. At 300 K, Cv = 2.5267 k per atom and V = 24.206 Å³ per atom, so Cv/V = 1.4412 MPa/K.

| Direction | γ, weighted by heat capacity | Thermal pressure's slope (MPa/K) | α (10⁻⁶/K) |
| --- | --- | --- | --- |
| xx | 1.200 | 1.729 | 60.59 |
| yy | 1.252 | 1.804 | 91.27 |
| zz | 1.187 | 1.711 | 30.65 |
| yz | 0.002 | 0.002 | −21.96 |
| xz | 0.011 | 0.016 | −25.61 |
| xy | −0.065 | −0.093 | −39.78 |

The first three add up to a volume coefficient of 182.5×10⁻⁶/K, and the shears are engineering strains. The tensor's principal values are 21.4, 59.8, 101.3×10⁻⁶/K. Zero-point motion alone swells the static cell by 1.14% in volume. The heat capacity at constant pressure adds T·V·α·C·α, which is 0.1710 k per atom at 300 K.

| T (K) | γ = αBV/Cv | α along a (10⁻⁶/K) | along b | along c | α volume | Volume over the static one (%) | Cp (J/(K mol of atoms)) |
| --- | --- | --- | --- | --- | --- | --- | --- |
| 30 | 3.038 | 32.39 | 46.35 | 11.21 | 96.67 | 1.255 | 4.529 |
| 40 | 2.772 | 40.15 | 57.49 | 14.40 | 120.22 | 1.364 | 6.200 |
| 50 | 2.527 | 45.10 | 64.43 | 16.61 | 135.21 | 1.492 | 7.679 |
| 75 | 2.086 | 51.73 | 73.36 | 19.91 | 155.18 | 1.859 | 10.751 |
| 100 | 1.825 | 54.93 | 77.36 | 21.79 | 164.70 | 2.260 | 13.117 |
| 125 | 1.655 | 56.77 | 79.51 | 23.09 | 170.19 | 2.679 | 15.018 |
| 150 | 1.536 | 57.95 | 80.82 | 24.12 | 173.78 | 3.109 | 16.609 |
| 200 | 1.379 | 59.34 | 82.26 | 25.67 | 178.22 | 3.990 | 19.138 |
| 250 | 1.285 | 60.11 | 83.02 | 26.78 | 180.83 | 4.888 | 21.017 |
| 300 | 1.225 | 60.59 | 83.46 | 27.58 | 182.51 | 5.797 | 22.430 |

Under 30 K the mesh is too coarse for the few modes that count. By 350 K the strain from warming has passed 1.7% in the mean or 3% in one direction, and a theory of first order gives no value.

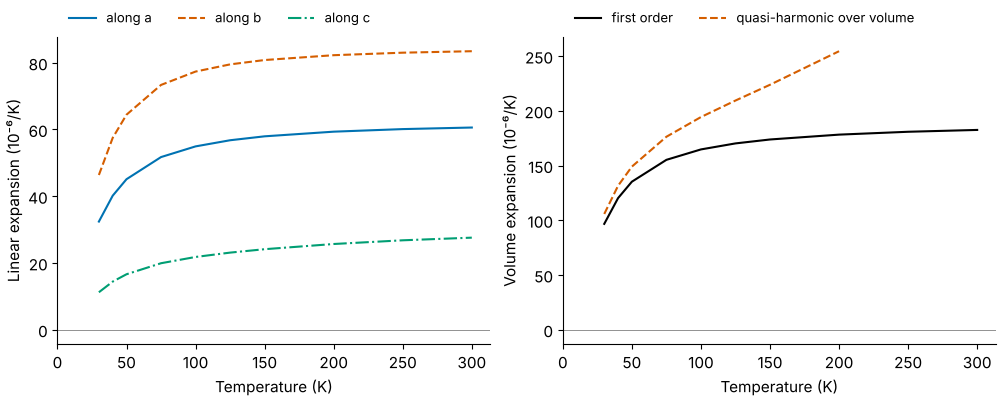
The coefficients of thermal expansion of F2, along the conventional cell's axes to first order (left) and of its volume (right). The first-order curves end before the strain from warming passes 1.7% in the mean or 3% in one direction. The quasi-harmonic curve ends where its least free energy leaves the volumes in the fit, or at 1,000 K.

### The quasi-harmonic approximation over volume

At each of these volumes the cell's shape and the atoms were relaxed in the static potential, and the phonons were calculated again. Energies are in meV per atom, the static one being measured from the static minimum.

| Change (%) | Volume (Å³/atom) | Static energy | Static pressure (GPa) | Lowest mode (THz) | Mean (THz) | Phonons' free energy at 0 K | 300 K | 600 K | 900 K | In the fit |
| --- | --- | --- | --- | --- | --- | --- | --- | --- | --- | --- |
| −3.5 | 23.358 | 1.01 | 0.406 | 0.14 | 7.907 | 49.05 | −1.68 | −122.60 | −281.66 | yes |
| −2.0 | 23.722 | 0.31 | 0.215 | 0.13 | 7.860 | 48.76 | −2.98 | −125.15 | −285.45 | yes |
| −1.0 | 23.964 | 0.08 | 0.102 | 0.11 | 7.831 | 48.58 | −3.84 | −126.82 | −287.95 | yes |
| 0.0 | 24.206 | 0.00 | 0.000 | 0.12 | 7.804 | 48.41 | −4.69 | −128.48 | −290.42 | yes |
| 1.0 | 24.448 | 0.07 | −0.092 | 0.11 | 7.778 | 48.25 | −5.53 | −130.13 | −292.89 | yes |
| 2.0 | 24.690 | 0.27 | −0.174 | 0.10 | 7.753 | 48.10 | −6.36 | −131.75 | −295.31 | yes |
| 3.5 | 25.053 | 0.79 | −0.282 | 0.07 | 7.719 | 47.89 | −7.58 | −134.15 | −298.89 | yes |
| 5.0 | 25.416 | 1.54 | −0.373 | 0.05 | 7.688 | 47.70 | −8.78 | −136.51 | −302.42 | yes |
| 7.0 | 25.900 | 2.82 | −0.471 | 0.03i | 7.651 | 47.46 | −10.39 | −139.69 | −307.17 | no |
| 9.5 | 26.505 | 4.78 | −0.560 | 0.11i | 7.612 | 47.22 | −12.30 | −143.45 | −312.80 | no |

Modes that are imaginary or under 0.1 THz are left out of the sums, and take their entropy with them. So the fit uses the longest run of volumes round the static one in which a real lowest mode keeps a third of its frequency, the share that is left out changes by under 0.05%, the cell relaxed, and the results lie on smooth curves.

The static energy is fitted by a third-order Birch–Murnaghan curve, which gives the calculated pressures within 0.01 GPa, and the phonons' free energy by a parabola, which misses it at 300 K by at most 0.004 meV per atom. Their sum F is least at the equilibrium volume. There B = V·∂²F/∂V², α = (∂s/∂V)/B with s the entropy, and Cp = Cv + T·V·B·α².

| T (K) | Volume (Å³/atom) | B (GPa) | α volume (10⁻⁶/K) | The same to first order | Cp (J/(K mol of atoms)) |
| --- | --- | --- | --- | --- | --- |
| 0 | 24.4798 | 9.3 | 0.0 | 0.0 | 0.000 |
| 50 | 24.5755 | 8.9 | 149.0 | 135.2 | 7.819 |
| 75 | 24.6768 | 8.5 | 176.3 | 155.2 | 10.888 |
| 100 | 24.7915 | 8.1 | 194.3 | 164.7 | 13.275 |
| 125 | 24.9170 | 7.8 | 209.4 | 170.2 | 15.219 |
| 150 | 25.0523 | 7.4 | 223.8 | 173.8 | 16.873 |
| 200 | 25.3532 | 6.5 | 254.4 | 178.2 | 19.598 |

By 250 K the least free energy has left the volumes in the fit, and no value is given.

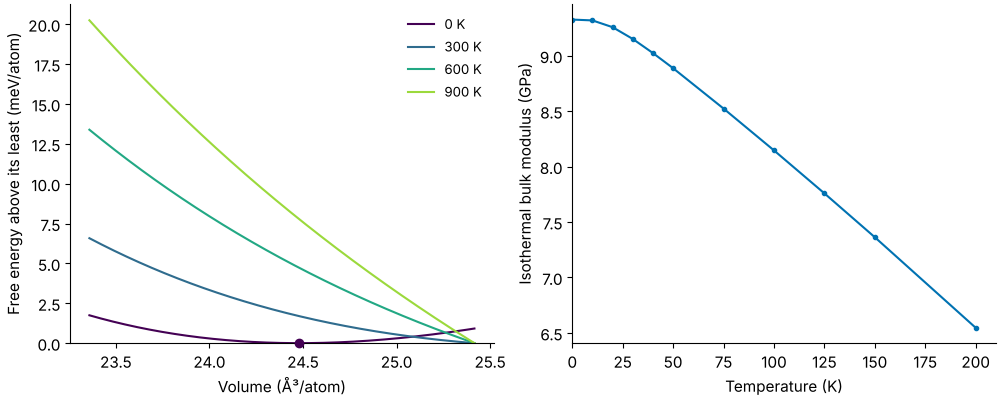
The fitted quasi-harmonic free energy of F2 against volume, each curve measured from its own lowest value, with a dot on each minimum that lies inside the range (left). The bulk modulus is the curvature at the minimum (right).

### Error bars

The first-order calculation was repeated with a supercell of 693 atoms, a mesh of 8×6×4 and strains of ±1.0%. Its lowest mode is 0.11 THz. At 300 K the two runs give the following.

| Run | α along a (10⁻⁶/K) | along b | along c | α volume | γ = αBV/Cv | Static B (GPa) | Cp (J/(K mol of atoms)) | Entropy (J/(K mol of atoms)) |
| --- | --- | --- | --- | --- | --- | --- | --- | --- |
| Main | 60.59 | 83.46 | 27.58 | 182.51 | 1.23 | 9.68 | 22.43 | 31.24 |
| Repeated | 60.99 | 86.26 | 29.20 | 187.48 | 1.26 | 9.71 | 22.51 | 31.28 |

The route over volume ends at 200 K, so the two theories' difference there is carried to 300 K in proportion to the temperature.

The potential was tested against r²SCAN+rVV10 in a cell of 33 atoms of F2, at rest and with every atom moved at random by about 0.06 Å along each axis, one way and then the opposite way. The part of the forces that changes sign is harmonic, and the part that keeps its sign is anharmonic.

| Part | DFT's rms force (eV/Å) | The potential's over DFT's, by least squares | Rms miss |
| --- | --- | --- | --- |
| Harmonic | 0.6442 | 1.02 | 3% |
| Anharmonic | 0.1213 | 1.02 | 4% |

Scaling each set of constants to match DFT gives a further row. The expansion goes as the cubic constants over the square of the harmonic ones, γ as their plain ratio, B as the harmonic ones, and the entropy as −1.5R times their logarithm.

| Value | Source | Arithmetic | Change |
| --- | --- | --- | --- |
| Volume expansion, first order (10⁻⁶/K) | supercell, mesh and strain | 187.48 − 182.51 | 4.97 |
| Volume expansion, first order (10⁻⁶/K) | the two theories | (254.44 − 178.22) × 300/200 | 114.33 |
| Volume expansion, first order (10⁻⁶/K) | the potential against DFT | 182.51 × (1.02²/1.02 − 1) | 3.65 |
| Grüneisen parameter, αBV/Cv | supercell, mesh and strain | 1.26 − 1.23 | 0.03 |
| Grüneisen parameter, αBV/Cv | the two theories | 114.33 × 0.0067, which is BV/Cv in 10⁶ K | 0.77 |
| Grüneisen parameter, αBV/Cv | the potential against DFT | 1.23 × (1.02/1.02 − 1) | 0.00 |
| Cp (J/(K mol of atoms)) | supercell, mesh and strain | 22.51 − 22.43 | 0.08 |
| Cp (J/(K mol of atoms)) | the expansion's bar | 2 × 114.50/182.51 × 1.42, which is Cp − Cv | 1.78 |
| Vibrational entropy (J/(K mol of atoms)) | supercell, mesh and strain | 31.28 − 31.24 | 0.04 |
| Vibrational entropy (J/(K mol of atoms)) | the potential against DFT | 1.5R × ln 1.02 | 0.25 |
| Static bulk modulus (GPa) | supercell, mesh and strain | 9.71 − 9.68 | 0.03 |
| Static bulk modulus (GPa) | the potential against DFT | 9.68 × (1/1.02 − 1) | −0.19 |

A value's bar is the root of the sum of the squares of its changes, and at least one in the last place that is printed.

## The polymorph's values

| At 300 K | Value | Error bar | The bar covers |
| --- | --- | --- | --- |
| Volume expansion, first order (10⁻⁶/K) | 182.5 | ±114.5 | supercell, mesh and strain; the two theories; the potential against DFT |
| Grüneisen parameter, αBV/Cv | 1.23 | ±0.77 | supercell, mesh and strain; the two theories; the potential against DFT |
| Cp (J/(K mol of atoms)) | 22.43 | ±1.78 | supercell, mesh and strain; the expansion's bar |
| Vibrational entropy (J/(K mol of atoms)) | 31.24 | ±0.25 | supercell, mesh and strain; the potential against DFT |
| Static bulk modulus (GPa) | 9.7 | ±0.2 | supercell, mesh and strain; the potential against DFT |
| Cp (J/(g K)) | 0.712 | ±0.057 | supercell, mesh and strain; the expansion's bar |
| Debye temperature of the hot limit, from the mean square frequency (K) | 619 | not calculated | nothing |

The linear expansion of F2 at 300 K, to first order and in 10⁻⁶/K, is:

| Run | Along a | Along b | Along c | Least principal value | Middle | Greatest |
| --- | --- | --- | --- | --- | --- | --- |
| Main | 60.6 | 83.5 | 27.6 | 21.4 | 59.8 | 101.3 |
| Repeated with other settings | 61.0 | 86.3 | 29.2 | 21.5 | 62.9 | 103.1 |

As a test, six supercells were drawn from the harmonic phonons' own distribution of displacements, with zero-point motion. This is the rms force that the harmonic constants miss in them, as a share of the whole, at the first of 100, 300 and 600 K where it passes 40%. The test's supercell is smaller than the phonons', and has harmonic constants of its own. A large share need not shift an element's mean frequency much.

| T (K) | All atoms of F2 | Be | Si | Cl | Se |
| --- | --- | --- | --- | --- | --- |
| 300 | 35% | 27% | 28% | 39% | 42% |
| 600 | 50% | 38% | 37% | 56% | 54% |

No bar covers anharmonicity beyond the quasi-harmonic level or the functional's error. The test against DFT enters only as overall ratios of the forces in a fixed cell, and strains nothing, so the potential's error can be far over these bars, most of all in the bulk modulus. In F2 50% of the rms force at 600 K isn't harmonic, so its values at that temperature and above are rough. For Se in F2 42% of the rms force isn't harmonic at 300 K, so that element's motion is rough from there. No separate long-range electric term is added to the phonons, so the splitting of longitudinal from transverse optical modes is missing at Γ and rough near it. Values above room temperature assume that the phase survives.
